# The vibrations of SbWS4F

The nominal charges in SbWS4F are Sb +3, W +6, S -2 and F -1. These are the harmonic vibrations of its low states, in a learned interatomic potential.

## S1, at 0.0 meV/atom

Harmonic phonons, in a supercell of 84 atoms: the mean frequency is 7.38 THz and the highest 18.15 THz.
This small supercell only interpolates most wave vectors, so imaginary modes in it are weak evidence of instability. They came out at q = (0, 0.5, 0), 1.18i THz (its cell is too large to follow); q = (0, 0.5, 0.5), 1.18i THz (its cell is too large to follow); q = (0.5, 0, 0), 0.93i THz (its cell is too large to follow); q = (0.5, 0, 0.5), 0.93i THz (its cell is too large to follow).
On the mesh, 0.8% of the modes came out below 0.3i THz. Imaginary modes count as real in what follows.
The zero-point energy is 45.9 meV/atom. The vibrational free energy is -1.0 meV/atom at 300 K and -274.4 at 900 K, with entropies of 3.49 and 6.59 k per atom.

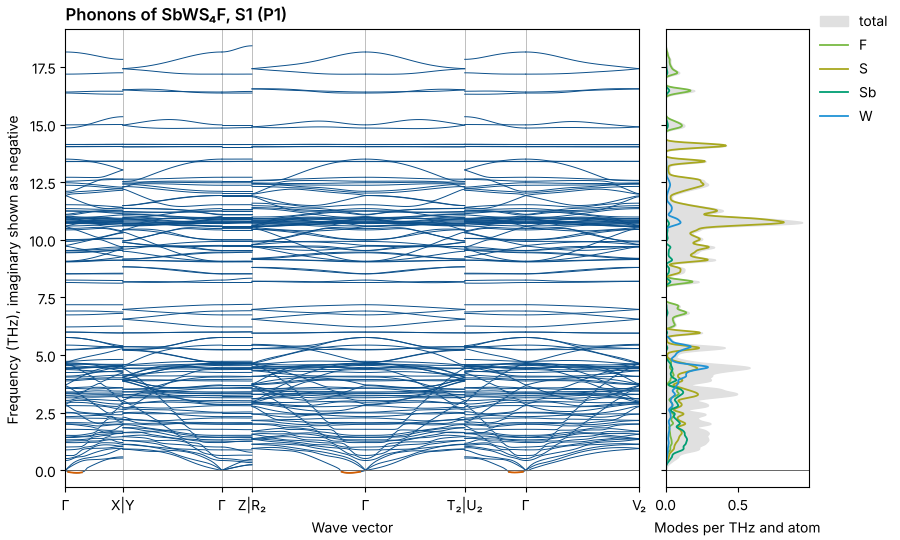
The phonon dispersion of S1, the lowest state, and its density of states by element, from finite displacements in a supercell of 672 atoms in the learned potential, with no splitting of longitudinal and transverse optical modes at Γ. A branch dips to 0.12i THz, but only where it is interpolated: at the wave vectors that the supercell holds, none is imaginary. The search's smaller supercell had given 1.18i THz at q = (0, 0.5, 0), which this one doesn't bear out. The top tenth of the frequency range, which ends near 18.4 THz, is 86% F by kinetic energy, and the lowest 15% of the modes are 44% Sb and 33% S.

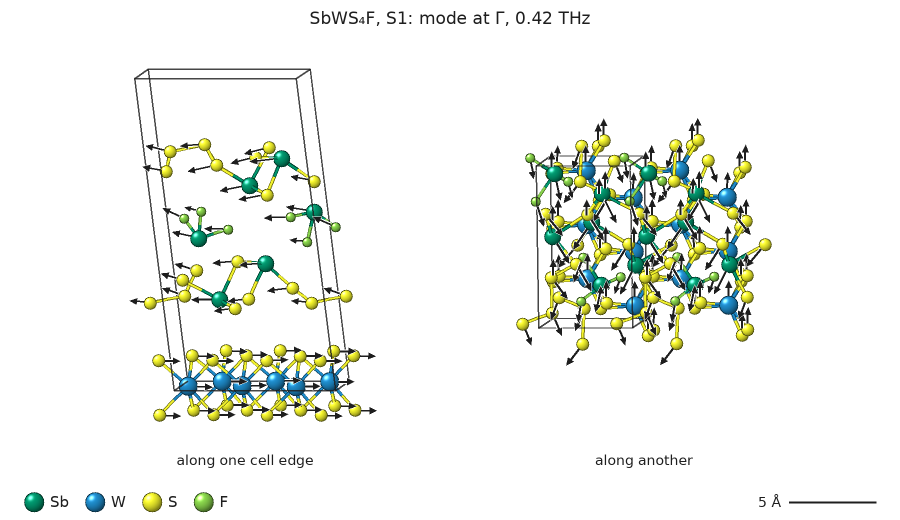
The lowest optical mode at Γ, in S1: 0.42 THz (14 cm⁻¹). By kinetic energy it is 39% Sb, 29% W and 28% S. The arrows give the atoms' displacements, much enlarged and seen along two edges of the cell. Those under 15% of the largest are left out.

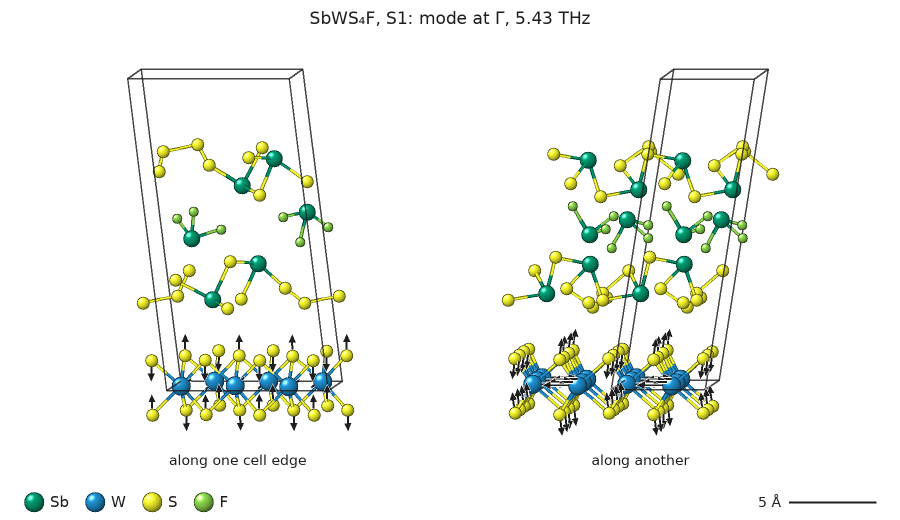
The mode at Γ in which W carries most of the motion, in S1: 5.43 THz (181 cm⁻¹). By kinetic energy it is 89% W and 11% S. The arrows give the atoms' displacements, much enlarged and seen along two edges of the cell. Those under 15% of the largest are left out.

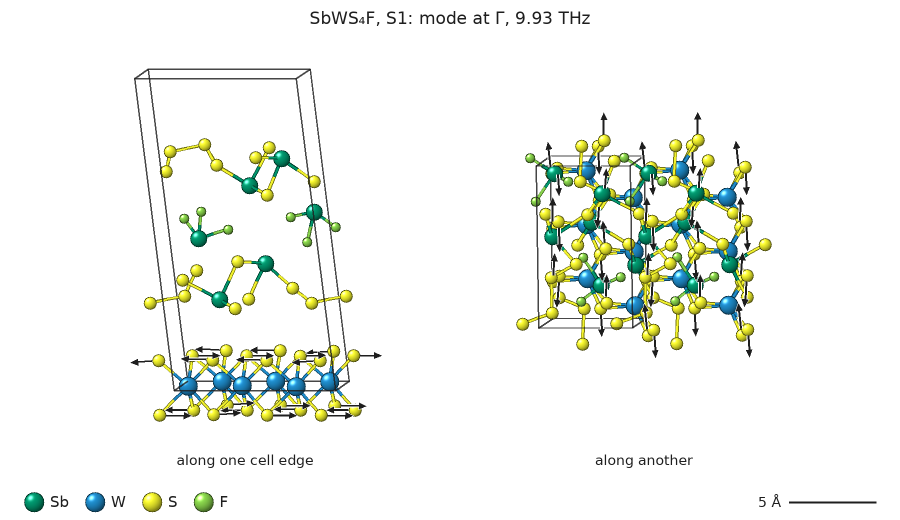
The mode at Γ in which S carries most of the motion, in S1: 9.93 THz (331 cm⁻¹). By kinetic energy it is 100% S. The arrows give the atoms' displacements, much enlarged and seen along two edges of the cell. Those under 15% of the largest are left out.

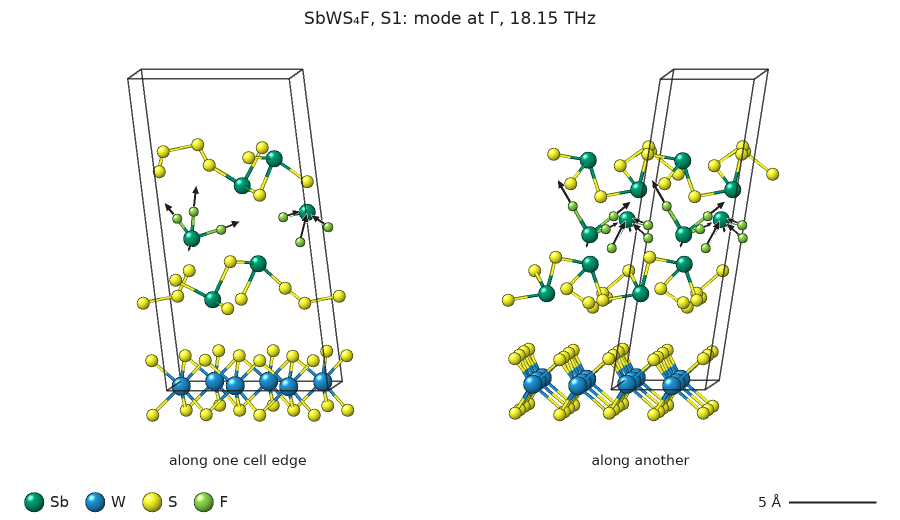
The highest mode at Γ, in S1: 18.15 THz (605 cm⁻¹). By kinetic energy it is 86% F and 14% Sb. The arrows give the atoms' displacements, much enlarged and seen along two edges of the cell. Those under 15% of the largest are left out.

## S2, at +1.7 meV/atom

Harmonic phonons, in a supercell of 84 atoms: the mean frequency is 7.38 THz and the highest 18.26 THz.
This small supercell only interpolates most wave vectors, so imaginary modes in it are weak evidence of instability. They came out at q = (0, 0.5, 0), 0.39i THz (its cell is too large to follow); q = (0, 0.5, 0.5), 0.38i THz (its cell is too large to follow).
The zero-point energy is 45.8 meV/atom. The vibrational free energy is -2.2 meV/atom at 300 K and -278.1 at 900 K, with entropies of 3.54 and 6.64 k per atom.

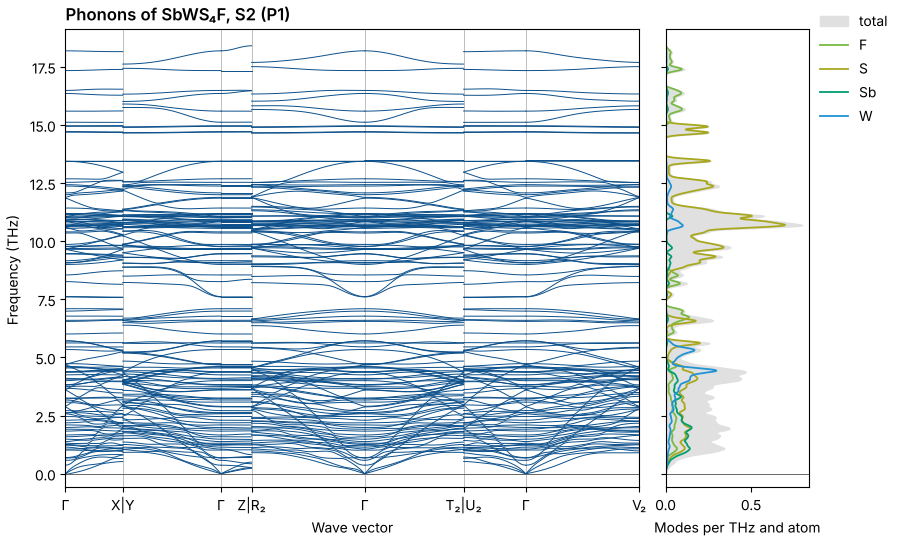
The phonon dispersion of S2, at +1.7 meV/atom, and its density of states by element, from finite displacements in a supercell of 672 atoms in the learned potential, with no splitting of longitudinal and transverse optical modes at Γ. No branch is imaginary. The search's smaller supercell had given 0.39i THz at q = (0, 0.5, 0), which this one doesn't bear out. The top tenth of the frequency range, which ends near 18.4 THz, is 86% F by kinetic energy, and the lowest 15% of the modes are 42% Sb and 35% S.

## S3, at +2.2 meV/atom

Harmonic phonons, in a supercell of 84 atoms: the mean frequency is 7.38 THz and the highest 18.10 THz.
This small supercell only interpolates most wave vectors, so imaginary modes in it are weak evidence of instability. They came out at q = (0.5, 0, 0), 0.98i THz (its cell is too large to follow); q = (0.5, 0, 0.5), 0.98i THz (its cell is too large to follow); q = (0, 0.5, 0), 0.97i THz (its cell is too large to follow); q = (0, 0.5, 0.5), 0.97i THz (its cell is too large to follow).
On the mesh, 0.8% of the modes came out below 0.3i THz. Imaginary modes count as real in what follows.
The zero-point energy is 45.9 meV/atom. The vibrational free energy is -1.6 meV/atom at 300 K and -276.3 at 900 K, with entropies of 3.51 and 6.61 k per atom.

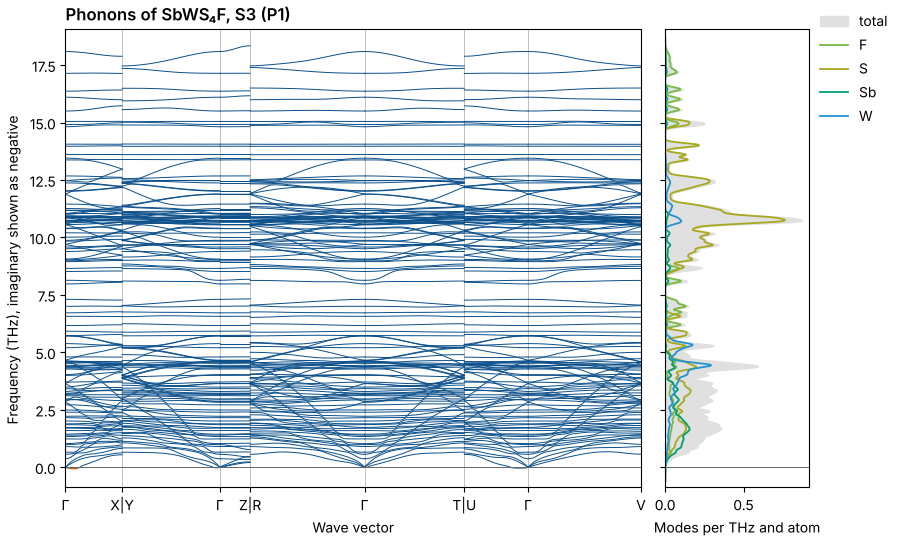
The phonon dispersion of S3, at +2.2 meV/atom, and its density of states by element, from finite displacements in a supercell of 672 atoms in the learned potential, with no splitting of longitudinal and transverse optical modes at Γ. No branch is imaginary by more than 0.1i THz. The search's smaller supercell had given 0.98i THz at q = (0.5, 0, 0), which this one doesn't bear out. The top tenth of the frequency range, which ends near 18.3 THz, is 86% F by kinetic energy, and the lowest 15% of the modes are 44% Sb and 34% S.
